# The electronic structure of Li18ScAlCrGa2FeP12, state by state

The nominal charges in Li18ScAlCrGa2FeP12 are Li +1, Sc +3, Al +3, Cr +3, Ga +3, Fe +3 and P -3. A search with a learned interatomic potential found its low states, of which a few were chosen to stand for the rest. The states were relaxed in DFT (VASP 6.6.1, r²SCAN+rVV10, PAW, a cutoff of 600 eV, no spin-orbit coupling and no U), keeping their symmetry. They were picked by the potential's energies, as the lowest states of the close polymorphs and of some unlike ones, with samples of the orderings, so some low states are left out. The relaxations used a coarser k-mesh than the final energies and bands. Spins started parallel, so other magnetic orders weren't tried here. A structure is given by its space group, its conventional cell in Å and degrees, and one atom of each site, with its Wyckoff position and fractional coordinates. Wave vectors and meshes refer to the primitive cell that was calculated, which isn't always the one printed. An atom's neighbours are those within 1.2 times the distance of its nearest, with each distance scaled by the two atoms' covalent radii, and any within the sum of those radii.

F1-1, one ordering of polymorph F1, has 36 atoms in the cell that was calculated.
Its relaxation, from the learned potential's structure, with the volume in Å³/atom, the pressure in GPa, the largest force in eV/Å and the energy in meV/atom above the last step's:
16.336 -0.09 0.257 +0.48
16.665 -1.05 0.270 +1.21
16.380 -0.05 0.095 +0.04
16.380 -0.05 0.010 0.00
Relaxed:
C2; a 12.973, b 17.578, c 5.770, α 90.0, β 116.3, γ 90.0
Li 2b 0.500 0.111 0.500
Li 2a 0.500 0.110 0.000
Li 4c 0.244 0.948 0.752
Li 4c 0.750 0.113 0.251
Li 4c 0.258 0.779 0.759
Li 4c 0.261 0.779 0.263
Li 2b 0.500 0.779 0.500
Li 2a 0.500 0.781 0.000
Li 4c 0.745 0.113 0.739
Li 4c 0.755 0.949 0.753
Li 2b 0.500 0.450 0.500
Li 2a 0.500 0.450 0.000
Sc 2a 0.500 0.280 0.000
Al 2a 0.500 0.946 0.000
Cr 2a 0.500 0.615 0.000
Ga 2b 0.500 0.280 0.500
Ga 2b 0.500 0.947 0.500
Fe 2b 0.500 0.614 0.500
P 4c 0.618 0.022 0.364
P 4c 0.623 0.200 0.863
P 4c 0.382 0.871 0.133
P 4c 0.389 0.687 0.646
P 4c 0.888 0.042 0.129
P 4c 0.377 0.360 0.615
Li has 4 P at 2.50–2.69 Å; Sc has 4 P at 2.50 Å; Al has 4 P at 2.39 Å; Cr has 4 P at 2.29 Å; Ga has 4 P at 2.39–2.43 Å; Fe has 4 P at 2.34–2.35 Å.
By those neighbours, the Li polyhedra share corners and edges with one another and form a three-dimensional network; no two Sc share an anion; no two Al share an anion; no two Cr share an anion; no two Ga share an anion; no two Fe share an anion. All the bonds between cations and anions together form a three-dimensional network.

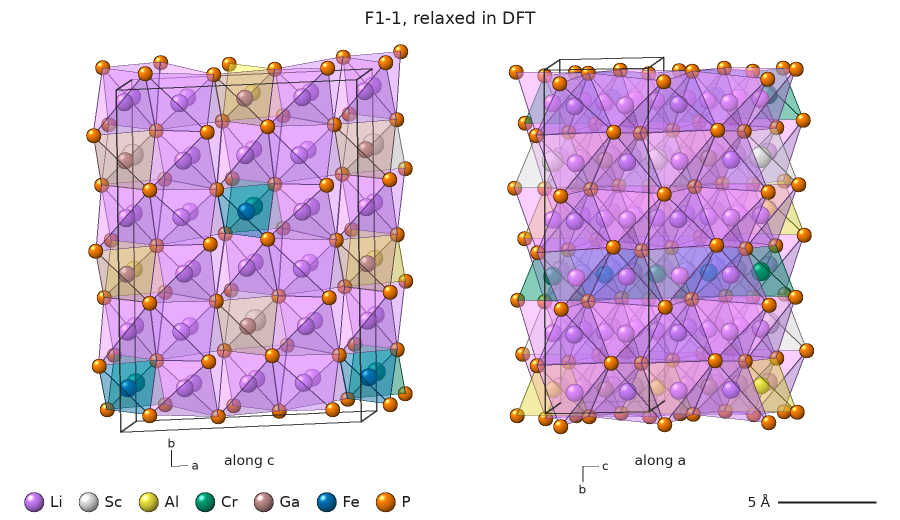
F1-1, relaxed in DFT, seen along c (left) and along a (right), with its conventional cell outlined. Polyhedra are drawn round Li, Sc, Al, Cr, Ga and Fe.

F1-330, an ordering of polymorph F1, has 36 atoms in the cell that was calculated.
Its relaxation, from the learned potential's structure, with the volume in Å³/atom, the pressure in GPa, the largest force in eV/Å and the energy in meV/atom above the last step's:
16.511 -2.52 2.677 +61.15
16.183 -1.51 2.630 +56.23
16.186 -1.16 1.576 +22.16
16.091 +0.04 0.525 +2.75
16.125 +0.34 0.858 +2.65
16.202 0.00 0.925 +1.26
16.259 -0.10 1.102 +2.16
16.200 -0.09 0.196 +0.24
16.188 -0.02 0.304 +0.32
16.195 -0.04 0.153 +0.06
16.194 -0.02 0.289 +0.20
16.193 -0.04 0.030 0.00
Relaxed:
P1; a 5.760, b 10.832, c 10.859, α 106.4, β 105.3, γ 105.4
Li 0.490 0.099 0.868
Li 0.995 0.451 0.553
Li 0.489 0.612 0.388
Li 0.003 0.625 0.399
Li 0.256 0.703 0.795
Li 0.758 0.535 0.965
Li 0.499 0.781 0.225
Li 0.504 0.285 0.722
Li 0.005 0.288 0.711
Li 0.255 0.365 0.146
Li 0.237 0.199 0.302
Li 0.746 0.195 0.309
Li 0.484 0.440 0.542
Li 0.999 0.777 0.219
Li 0.512 0.945 0.054
Li 0.013 0.947 0.068
Li 0.244 0.860 0.640
Li 0.740 0.855 0.631
Sc 0.749 0.362 0.133
Al 0.009 0.110 0.884
Cr 0.740 0.030 0.474
Ga 0.267 0.535 0.965
Ga 0.768 0.698 0.801
Fe 0.246 0.031 0.478
P 0.104 0.406 0.342
P 0.611 0.570 0.168
P 0.391 0.500 0.767
P 0.897 0.317 0.923
P 0.096 0.071 0.666
P 0.605 0.212 0.507
P 0.364 0.149 0.079
P 0.882 0.993 0.295
P 0.130 0.732 0.004
P 0.662 0.910 0.852
P 0.388 0.848 0.436
P 0.861 0.653 0.600
Li has 4 P at 2.42–2.75 Å; Sc has 4 P at 2.45–2.60 Å; Al has 4 P at 2.37–2.49 Å; Cr has 4 P at 2.27–2.34 Å; Ga has 4 P at 2.34–2.55 Å; Fe has 4 P at 2.32–2.39 Å.
By those neighbours, the Li polyhedra share corners and edges with one another and form a three-dimensional network; no two Sc share an anion; no two Al share an anion; no two Cr share an anion; the Ga polyhedra share corners with one another and form chains; no two Fe share an anion. All the bonds between cations and anions together form a three-dimensional network.

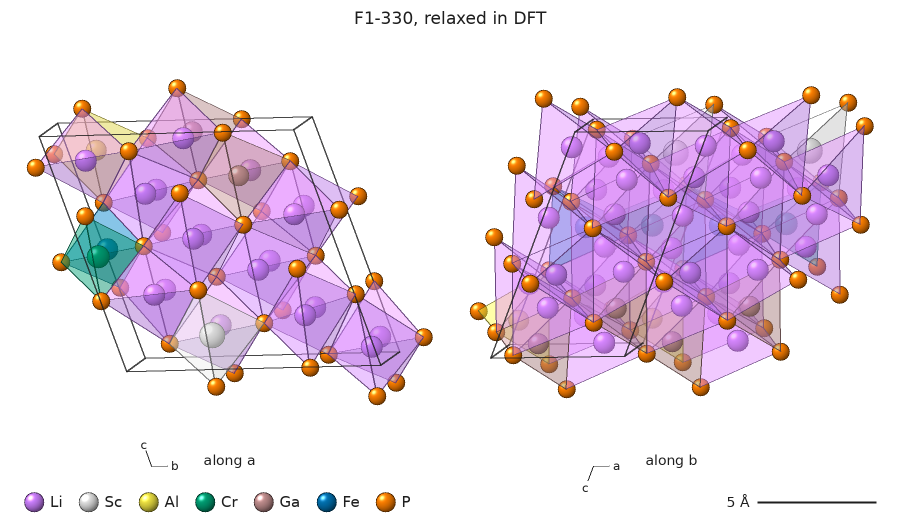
F1-330, relaxed in DFT, seen along a (left) and along b (right), with its conventional cell outlined. Polyhedra are drawn round Li, Sc, Al, Cr, Ga and Fe.

Volume 16.19 Å³/atom. Energy +22.3 meV/atom above DFT's lowest, where the learned potential had +20.5 above its own lowest of these.
On the final k-mesh, 4×3×3, the largest force is 0.032 eV/Å.
The gap is 0.73 eV, and the smallest direct one 0.75 eV.
The valence top lies at k = (0.000, 0.000, 0.333) in the calculated cell's axes in the up spin, and is 65% Cr d, 21% P p and 9% Fe d. Its inverse masses along x, y and z are 0.35, 1.01 and 0.09 per electron mass.
The conduction bottom lies at k = (0.000, 0.333, 0.333) in the calculated cell's axes in the up spin, and is 79% Cr d, 11% Fe d and 4% P p. Its inverse masses along x, y and z are 0.59, -0.01 and 0.09 per electron mass.
The net moment's size is 4.00 μB for the 36 atoms, with Cr 0.47 and Fe 2.90 in the atoms' spheres.
The relaxation and the bands in r²SCAN+rVV10 took 15384 s on 16 CPU cores (AMD EPYC).
The density of states per eV and atom, smeared by 0.1 eV, against the energy in eV from the valence top. An orbital's share counts only what lies in the atoms' spheres. Energies with no states are left out. Columns: total, P p, Sc d, Cr d, Fe d, up, down.
-6.6: 0.05 0.00 0.00 0.00 0.00 0.03 0.03
-6.4: 0.12 0.01 0.00 0.00 0.00 0.06 0.06
-6.2: 0.10 0.01 0.00 0.00 0.00 0.05 0.05
-6.0: 0.04 0.00 0.00 0.00 0.00 0.02 0.02
-5.8: 0.08 0.01 0.00 0.00 0.00 0.04 0.04
-5.6: 0.11 0.01 0.00 0.00 0.00 0.06 0.05
-5.4: 0.18 0.02 0.00 0.00 0.00 0.09 0.09
-5.2: 0.10 0.01 0.00 0.00 0.00 0.04 0.06
-5.0: 0.06 0.01 0.00 0.00 0.00 0.03 0.03
-4.8: 0.01 0.00 0.00 0.00 0.00 0.00 0.00
-4.6: 0.06 0.01 0.00 0.00 0.01 0.06 0.00
-4.4: 0.36 0.03 0.00 0.01 0.08 0.29 0.07
-4.2: 0.50 0.05 0.00 0.01 0.11 0.33 0.17
-4.0: 0.32 0.03 0.00 0.00 0.05 0.17 0.15
-3.8: 0.43 0.05 0.00 0.00 0.04 0.23 0.20
-3.6: 0.45 0.05 0.00 0.01 0.05 0.24 0.21
-3.4: 0.45 0.06 0.00 0.01 0.03 0.22 0.23
-3.2: 0.51 0.07 0.00 0.02 0.03 0.25 0.26
-3.0: 0.56 0.08 0.00 0.03 0.03 0.28 0.28
-2.8: 0.58 0.08 0.00 0.04 0.02 0.29 0.29
-2.6: 0.58 0.08 0.00 0.04 0.02 0.29 0.29
-2.4: 0.57 0.09 0.01 0.03 0.02 0.29 0.28
-2.2: 0.57 0.09 0.01 0.02 0.02 0.27 0.30
-2.0: 0.65 0.10 0.01 0.02 0.02 0.31 0.34
-1.8: 0.66 0.11 0.01 0.02 0.03 0.31 0.35
-1.6: 0.68 0.11 0.01 0.02 0.03 0.34 0.34
-1.4: 0.56 0.09 0.01 0.02 0.02 0.29 0.26
-1.2: 0.48 0.08 0.01 0.02 0.02 0.27 0.21
-1.0: 0.50 0.09 0.01 0.02 0.02 0.27 0.24
-0.8: 0.36 0.06 0.00 0.03 0.03 0.18 0.18
-0.6: 0.21 0.02 0.00 0.04 0.05 0.09 0.12
-0.4: 0.11 0.01 0.00 0.02 0.03 0.03 0.08
-0.2: 0.05 0.01 0.00 0.02 0.00 0.05 0.00
0.0: 0.08 0.01 0.00 0.03 0.00 0.08 0.00
0.6: 0.03 0.00 0.00 0.01 0.00 0.02 0.01
0.8: 0.24 0.01 0.00 0.08 0.04 0.12 0.11
1.0: 0.36 0.02 0.00 0.11 0.07 0.17 0.19
1.2: 0.26 0.01 0.01 0.07 0.06 0.10 0.16
1.4: 0.29 0.01 0.02 0.04 0.05 0.08 0.20
1.6: 0.36 0.02 0.03 0.06 0.04 0.14 0.23
1.8: 0.40 0.02 0.04 0.05 0.04 0.17 0.23
2.0: 0.42 0.02 0.06 0.05 0.04 0.16 0.26
2.2: 0.34 0.01 0.07 0.03 0.02 0.14 0.20
2.4: 0.33 0.01 0.07 0.01 0.01 0.15 0.18
2.6: 0.23 0.01 0.05 0.01 0.00 0.10 0.13
2.8: 0.20 0.01 0.04 0.00 0.00 0.10 0.10
3.0: 0.23 0.01 0.04 0.00 0.00 0.11 0.12
3.2: 0.22 0.01 0.03 0.00 0.00 0.12 0.11
3.4: 0.27 0.01 0.03 0.00 0.00 0.14 0.13
3.6: 0.29 0.01 0.03 0.01 0.00 0.15 0.13
3.8: 0.27 0.01 0.02 0.01 0.00 0.14 0.13
4.0: 0.33 0.01 0.02 0.01 0.00 0.17 0.16
4.2: 0.41 0.01 0.02 0.01 0.00 0.22 0.19
4.4: 0.47 0.01 0.02 0.01 0.00 0.24 0.24
4.6: 0.50 0.02 0.02 0.01 0.00 0.25 0.25
4.8: 0.51 0.02 0.02 0.01 0.00 0.26 0.26
5.0: 0.54 0.02 0.02 0.01 0.00 0.27 0.26
5.2: 0.57 0.02 0.02 0.01 0.00 0.29 0.28
5.4: 0.57 0.02 0.02 0.01 0.00 0.28 0.29
5.6: 0.51 0.02 0.02 0.01 0.00 0.25 0.26
5.8: 0.55 0.02 0.01 0.01 0.00 0.29 0.27
6.0: 0.57 0.02 0.01 0.01 0.00 0.29 0.28

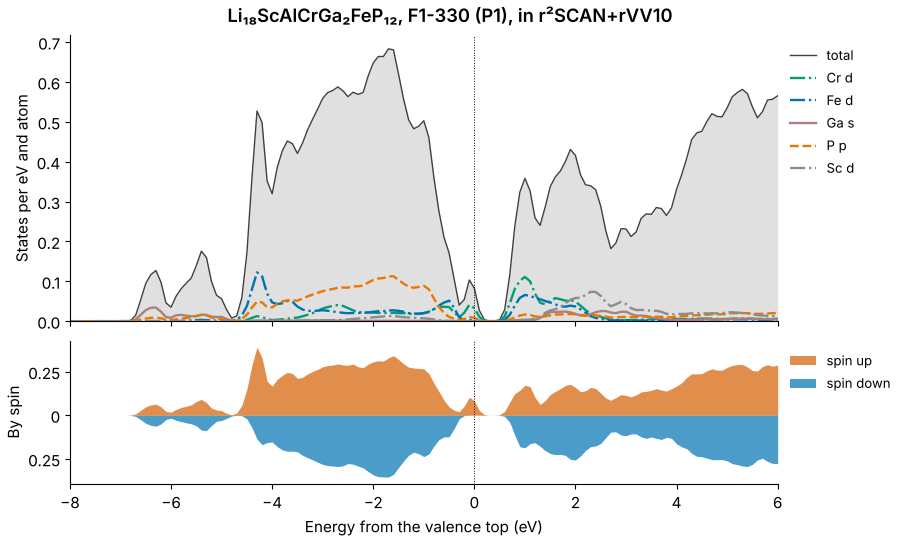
Density of states of F1-330, smeared by 0.1 eV. The gap on the k-mesh is 0.73 eV. The valence top has most weight on Cr d, and the conduction bottom on Cr d. No bands along a path were calculated for this cell of 36 atoms.

F1-5, an ordering of polymorph F1, has 36 atoms in the cell that was calculated.
Its relaxation, from the learned potential's structure, with the volume in Å³/atom, the pressure in GPa, the largest force in eV/Å and the energy in meV/atom above the last step's:
16.366 -0.08 0.257 +0.47
16.696 -1.03 0.268 +1.12
16.423 -0.05 0.092 +0.03
16.426 -0.09 0.012 0.00
Relaxed:
C2; a 12.983, b 17.559, c 5.797, α 90.0, β 116.5, γ 90.0
Li 4c 0.755 0.137 0.247
Li 4c 0.751 0.803 0.751
Li 4c 0.245 0.137 0.247
Li 2b 0.500 0.969 0.500
Li 2a 0.500 0.971 0.000
Li 4c 0.261 0.968 0.265
Li 4c 0.742 0.968 0.239
Li 2b 0.500 0.300 0.500
Li 2a 0.500 0.299 0.000
Li 4c 0.754 0.804 0.259
Li 2b 0.500 0.640 0.500
Li 2a 0.500 0.640 0.000
Sc 2a 0.500 0.470 0.000
Al 2b 0.500 0.469 0.500
Cr 2a 0.500 0.804 0.000
Ga 2a 0.500 0.135 0.000
Ga 2b 0.500 0.136 0.500
Fe 2b 0.500 0.804 0.500
P 4c 0.381 0.212 0.633
P 4c 0.381 0.060 0.134
P 4c 0.611 0.876 0.354
P 4c 0.878 0.048 0.614
P 4c 0.878 0.890 0.139
P 4c 0.388 0.732 0.129
Li has 4 P at 2.50–2.70 Å; Sc has 4 P at 2.50 Å; Al has 4 P at 2.41–2.42 Å; Cr has 4 P at 2.29 Å; Ga has 4 P at 2.40–2.42 Å; Fe has 4 P at 2.35 Å.
By those neighbours, the Li polyhedra share corners and edges with one another and form a three-dimensional network; no two Sc share an anion; no two Al share an anion; no two Cr share an anion; the Ga polyhedra share edges with one another and form chains; no two Fe share an anion. All the bonds between cations and anions together form a three-dimensional network.

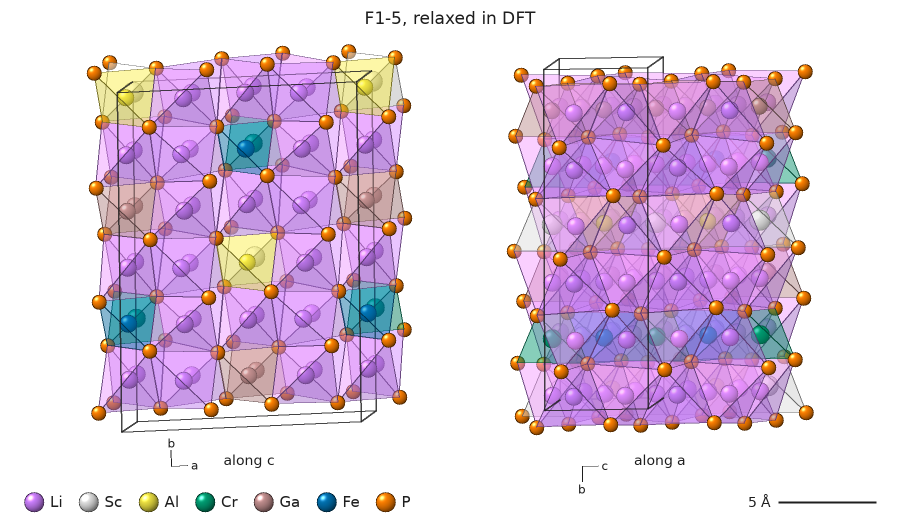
F1-5, relaxed in DFT, seen along c (left) and along a (right), with its conventional cell outlined. Polyhedra are drawn round Li, Sc, Al, Cr, Ga and Fe.

Volume 16.43 Å³/atom. Energy +5.8 meV/atom above DFT's lowest, where the learned potential had +5.0 above its own lowest of these.
On the final k-mesh, 5×3×3, the largest force is 0.012 eV/Å.
The gap is 0.85 eV, and the smallest direct one 0.88 eV.
The valence top lies at k = (0.000, 0.000, 0.000) in the calculated cell's axes in the up spin, and is 70% Cr d, 17% P p and 9% Fe d. Its inverse masses along x, y and z are -0.27, 0.61 and -0.03 per electron mass.
The conduction bottom lies at k = (-0.400, 0.333, 0.333) in the calculated cell's axes in the down spin, and is 38% Fe d, 35% Cr d, 11% Ga s and 7% P p. Its inverse masses along x, y and z are -0.10, 0.49 and 1.00 per electron mass.
The net moment's size is 4.00 μB for the 36 atoms, with Cr 0.47 and Fe 2.92 in the atoms' spheres.
The relaxation and the bands in r²SCAN+rVV10 took 9220 s on 16 CPU cores (AMD EPYC).
The density of states per eV and atom, smeared by 0.1 eV, against the energy in eV from the valence top. An orbital's share counts only what lies in the atoms' spheres. Energies with no states are left out. Columns: total, P p, Sc d, Cr d, Fe d, Ga s, up, down.
-6.2: 0.07 0.01 0.00 0.00 0.00 0.03 0.04 0.03
-6.0: 0.17 0.01 0.00 0.00 0.00 0.05 0.08 0.08
-5.8: 0.15 0.01 0.00 0.00 0.00 0.03 0.07 0.07
-5.6: 0.16 0.01 0.00 0.00 0.00 0.03 0.08 0.08
-5.4: 0.05 0.00 0.00 0.00 0.00 0.00 0.03 0.02
-5.2: 0.21 0.02 0.00 0.00 0.00 0.00 0.11 0.11
-5.0: 0.03 0.00 0.00 0.00 0.00 0.00 0.01 0.02
-4.6: 0.04 0.00 0.00 0.00 0.01 0.00 0.04 0.00
-4.4: 0.33 0.03 0.00 0.01 0.05 0.00 0.23 0.10
-4.2: 0.53 0.05 0.00 0.01 0.12 0.00 0.37 0.15
-4.0: 0.38 0.04 0.00 0.00 0.08 0.00 0.22 0.15
-3.8: 0.47 0.05 0.00 0.00 0.04 0.00 0.23 0.24
-3.6: 0.43 0.05 0.00 0.01 0.05 0.00 0.24 0.19
-3.4: 0.46 0.06 0.00 0.01 0.03 0.00 0.24 0.22
-3.2: 0.52 0.07 0.00 0.02 0.02 0.00 0.25 0.27
-3.0: 0.57 0.08 0.00 0.03 0.03 0.00 0.28 0.29
-2.8: 0.57 0.08 0.00 0.04 0.02 0.00 0.28 0.29
-2.6: 0.62 0.09 0.00 0.04 0.02 0.00 0.32 0.30
-2.4: 0.64 0.10 0.01 0.03 0.02 0.00 0.30 0.34
-2.2: 0.64 0.10 0.01 0.02 0.02 0.00 0.31 0.33
-2.0: 0.72 0.12 0.01 0.02 0.02 0.00 0.34 0.38
-1.8: 0.72 0.12 0.01 0.02 0.03 0.00 0.32 0.40
-1.6: 0.55 0.09 0.01 0.02 0.03 0.00 0.27 0.28
-1.4: 0.55 0.10 0.01 0.02 0.03 0.00 0.31 0.24
-1.2: 0.52 0.10 0.01 0.02 0.02 0.00 0.27 0.25
-1.0: 0.37 0.07 0.00 0.02 0.02 0.00 0.21 0.16
-0.8: 0.18 0.02 0.00 0.02 0.02 0.00 0.12 0.06
-0.6: 0.20 0.02 0.00 0.04 0.05 0.00 0.09 0.11
-0.4: 0.13 0.01 0.00 0.03 0.05 0.00 0.02 0.11
-0.2: 0.06 0.00 0.00 0.02 0.01 0.00 0.05 0.01
0.0: 0.08 0.01 0.00 0.04 0.00 0.00 0.08 0.00
0.8: 0.11 0.00 0.00 0.04 0.02 0.00 0.04 0.06
1.0: 0.40 0.02 0.00 0.13 0.07 0.00 0.21 0.19
1.2: 0.28 0.01 0.00 0.09 0.06 0.00 0.14 0.15
1.4: 0.22 0.01 0.01 0.05 0.05 0.01 0.06 0.15
1.6: 0.35 0.02 0.02 0.05 0.04 0.03 0.12 0.22
1.8: 0.46 0.02 0.04 0.06 0.04 0.03 0.19 0.27
2.0: 0.45 0.02 0.06 0.05 0.04 0.02 0.17 0.28
2.2: 0.45 0.02 0.09 0.03 0.03 0.02 0.20 0.26
2.4: 0.39 0.02 0.10 0.02 0.01 0.02 0.16 0.23
2.6: 0.21 0.01 0.06 0.01 0.00 0.01 0.09 0.11
2.8: 0.18 0.01 0.03 0.00 0.00 0.02 0.10 0.08
3.0: 0.26 0.01 0.02 0.00 0.00 0.02 0.13 0.13
3.2: 0.30 0.01 0.02 0.00 0.00 0.02 0.15 0.15
3.4: 0.21 0.01 0.01 0.00 0.00 0.01 0.10 0.11
3.6: 0.20 0.01 0.01 0.00 0.00 0.01 0.10 0.10
3.8: 0.18 0.01 0.01 0.00 0.00 0.00 0.10 0.08
4.0: 0.36 0.01 0.01 0.00 0.00 0.00 0.21 0.15
4.2: 0.56 0.01 0.03 0.01 0.00 0.00 0.28 0.28
4.4: 0.57 0.02 0.03 0.01 0.00 0.00 0.28 0.30
4.6: 0.51 0.02 0.03 0.01 0.00 0.00 0.26 0.25
4.8: 0.51 0.02 0.02 0.01 0.00 0.00 0.26 0.25
5.0: 0.60 0.02 0.02 0.01 0.00 0.00 0.30 0.30
5.2: 0.56 0.02 0.02 0.01 0.00 0.00 0.27 0.29
5.4: 0.53 0.02 0.02 0.01 0.00 0.00 0.27 0.26
5.6: 0.57 0.02 0.02 0.01 0.00 0.01 0.29 0.28
5.8: 0.52 0.02 0.01 0.01 0.00 0.01 0.25 0.27
6.0: 0.52 0.02 0.01 0.01 0.00 0.00 0.26 0.25

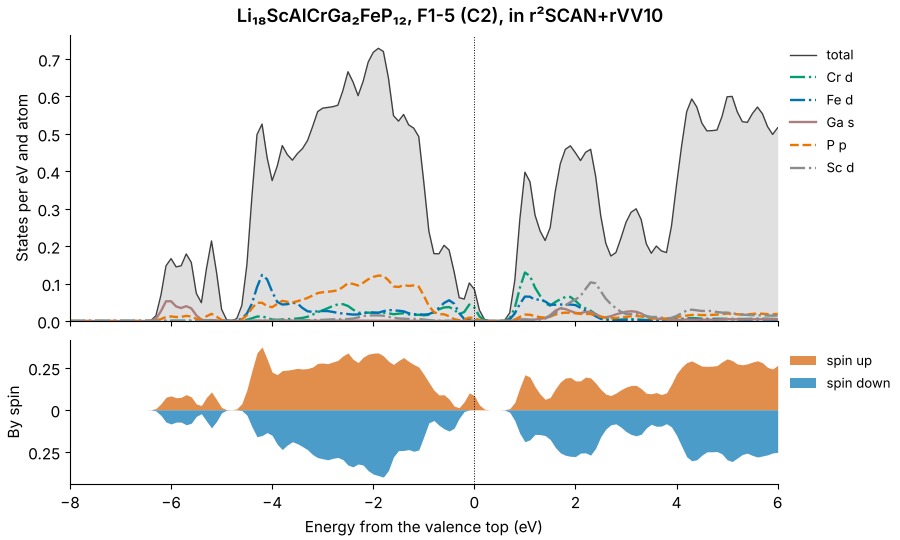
Density of states of F1-5, smeared by 0.1 eV. The gap on the k-mesh is 0.85 eV. The valence top has most weight on Cr d, and the conduction bottom on Fe d. No bands along a path were calculated for this cell of 36 atoms.

F1-85, an ordering of polymorph F1, has 36 atoms in the cell that was calculated.
Its relaxation, from the learned potential's structure, with the volume in Å³/atom, the pressure in GPa, the largest force in eV/Å and the energy in meV/atom above the last step's:
16.511 -1.62 2.249 +58.23
16.183 -0.57 2.186 +55.49
16.279 -0.32 1.163 +23.15
16.350 +0.28 0.652 +10.25
16.484 +0.39 1.445 +10.73
16.555 -0.15 0.958 +7.79
16.704 -0.32 1.324 +9.02
16.552 -0.16 0.316 +6.34
16.526 +0.02 0.422 +6.42
16.529 -0.04 0.069 +6.10
16.526 -0.03 0.130 +6.13
16.529 -0.04 0.022 +6.08
16.529 -0.78 1.076 +3.91
16.201 +0.21 1.080 +3.75
16.334 +0.11 0.527 +0.53
16.368 -0.14 0.096 0.00
16.368 -0.13 0.097 +0.02
16.043 +0.89 0.099 +1.00
16.359 -0.08 0.025 0.00
Relaxed:
P1; a 5.733, b 10.899, c 10.900, α 106.2, β 105.1, γ 105.1
Li 0.500 0.109 0.892
Li 0.500 0.609 0.390
Li 0.278 0.703 0.806
Li 0.727 0.355 0.129
Li 0.242 0.524 0.962
Li 0.752 0.532 0.972
Li 0.000 0.283 0.717
Li 0.242 0.370 0.144
Li 0.759 0.038 0.476
Li 0.239 0.197 0.302
Li 0.723 0.193 0.297
Li 0.500 0.453 0.547
Li 0.499 0.950 0.049
Li 0.000 0.946 0.055
Li 0.249 0.028 0.468
Li 0.763 0.699 0.804
Li 0.272 0.872 0.646
Li 0.755 0.855 0.629
Sc 0.000 0.114 0.886
Al 0.500 0.281 0.719
Cr 0.000 0.782 0.218
Ga 0.000 0.440 0.560
Ga 0.000 0.615 0.385
Fe 0.500 0.779 0.221
P 0.101 0.413 0.353
P 0.651 0.596 0.188
P 0.377 0.481 0.754
P 0.856 0.322 0.919
P 0.144 0.081 0.678
P 0.623 0.247 0.519
P 0.360 0.158 0.096
P 0.862 0.960 0.258
P 0.138 0.742 0.040
P 0.640 0.904 0.842
P 0.349 0.812 0.404
P 0.899 0.647 0.586
Li has 4 P at 2.44–2.82 Å; Sc has 4 P at 2.48–2.57 Å; Al has 4 P at 2.40–2.43 Å; Cr has 4 P at 2.26–2.32 Å; Ga has 4 P at 2.37–2.44 Å; Fe has 4 P at 2.31–2.35 Å.
By those neighbours, the Li polyhedra share corners and edges with one another and form a three-dimensional network; no two Sc share an anion; no two Al share an anion; no two Cr share an anion; the Ga polyhedra share edges with one another and form isolated groups; no two Fe share an anion. All the bonds between cations and anions together form a three-dimensional network.

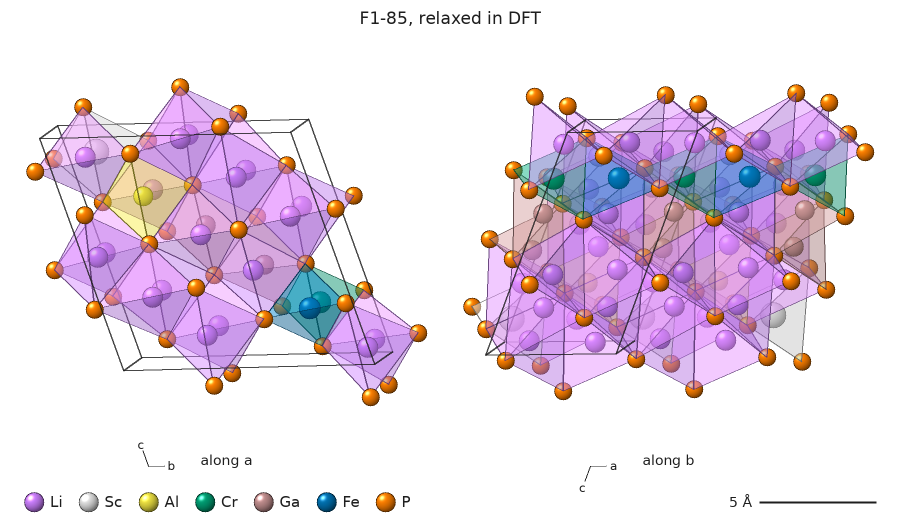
F1-85, relaxed in DFT, seen along a (left) and along b (right), with its conventional cell outlined. Polyhedra are drawn round Li, Sc, Al, Cr, Ga and Fe.

Volume 16.36 Å³/atom. Energy +15.4 meV/atom above DFT's lowest, where the learned potential had +14.2 above its own lowest of these.
On the final k-mesh, 5×3×3, the largest force is 0.026 eV/Å.
The gap is 0.81 eV, and the smallest direct one 0.90 eV.
The valence top lies at k = (-0.400, 0.333, 0.000) in the calculated cell's axes in the up spin, and is 67% Cr d, 20% P p and 6% Fe d. Its inverse masses along x, y and z are 0.20, 0.12 and 0.37 per electron mass.
The conduction bottom lies at k = (0.000, 0.333, 0.333) in the calculated cell's axes in the down spin, and is 63% Fe d, 26% Cr d and 6% Ga s. Its inverse masses along x, y and z are 1.03, 0.08 and 0.05 per electron mass.
The net moment's size is 4.00 μB for the 36 atoms, with Fe 2.82 and Cr 0.64 in the atoms' spheres.
The relaxation and the bands in r²SCAN+rVV10 took 19626 s on 16 CPU cores (AMD EPYC), not counting earlier runs of it.
The density of states per eV and atom, smeared by 0.1 eV, against the energy in eV from the valence top. An orbital's share counts only what lies in the atoms' spheres. Energies with no states are left out. Columns: total, Ga s, P p, Fe d, Sc d, Cr d, up, down.
-6.4: 0.07 0.02 0.00 0.00 0.00 0.00 0.05 0.01
-6.2: 0.19 0.06 0.01 0.00 0.00 0.00 0.08 0.11
-6.0: 0.02 0.01 0.00 0.00 0.00 0.00 0.00 0.02
-5.8: 0.04 0.01 0.00 0.00 0.00 0.00 0.03 0.01
-5.6: 0.19 0.04 0.01 0.00 0.00 0.00 0.10 0.09
-5.4: 0.05 0.01 0.00 0.00 0.00 0.00 0.02 0.03
-5.2: 0.01 0.00 0.00 0.00 0.00 0.00 0.00 0.00
-5.0: 0.08 0.00 0.01 0.00 0.00 0.00 0.04 0.04
-4.8: 0.07 0.00 0.01 0.00 0.00 0.00 0.04 0.03
-4.6: 0.14 0.00 0.01 0.01 0.00 0.00 0.09 0.05
-4.4: 0.25 0.00 0.03 0.03 0.00 0.00 0.18 0.08
-4.2: 0.36 0.00 0.03 0.07 0.00 0.01 0.25 0.11
-4.0: 0.35 0.00 0.03 0.09 0.00 0.01 0.22 0.13
-3.8: 0.34 0.00 0.04 0.05 0.00 0.01 0.18 0.15
-3.6: 0.32 0.00 0.04 0.04 0.00 0.01 0.16 0.16
-3.4: 0.37 0.00 0.04 0.05 0.00 0.01 0.23 0.14
-3.2: 0.49 0.00 0.06 0.04 0.00 0.02 0.24 0.25
-3.0: 0.51 0.00 0.07 0.03 0.00 0.03 0.26 0.25
-2.8: 0.50 0.00 0.07 0.02 0.00 0.04 0.24 0.26
-2.6: 0.60 0.00 0.08 0.02 0.00 0.04 0.31 0.29
-2.4: 0.52 0.00 0.08 0.02 0.00 0.03 0.23 0.28
-2.2: 0.53 0.00 0.08 0.02 0.00 0.02 0.25 0.28
-2.0: 0.60 0.00 0.09 0.03 0.00 0.02 0.30 0.30
-1.8: 0.58 0.00 0.09 0.03 0.01 0.02 0.28 0.29
-1.6: 0.67 0.00 0.11 0.03 0.01 0.02 0.34 0.33
-1.4: 0.68 0.00 0.11 0.03 0.01 0.02 0.34 0.34
-1.2: 0.61 0.00 0.10 0.02 0.01 0.02 0.33 0.28
-1.0: 0.60 0.00 0.10 0.02 0.01 0.02 0.33 0.27
-0.8: 0.55 0.00 0.10 0.02 0.01 0.02 0.26 0.29
-0.6: 0.40 0.00 0.06 0.04 0.01 0.03 0.20 0.20
-0.4: 0.24 0.00 0.02 0.06 0.00 0.04 0.10 0.14
-0.2: 0.09 0.00 0.01 0.02 0.00 0.02 0.05 0.04
0.0: 0.10 0.00 0.01 0.00 0.00 0.04 0.10 0.00
0.2: 0.01 0.00 0.00 0.00 0.00 0.00 0.01 0.00
0.8: 0.10 0.00 0.00 0.03 0.00 0.03 0.03 0.07
1.0: 0.32 0.01 0.02 0.05 0.00 0.10 0.18 0.14
1.2: 0.29 0.00 0.02 0.05 0.00 0.09 0.15 0.13
1.4: 0.17 0.00 0.01 0.04 0.00 0.05 0.05 0.12
1.6: 0.22 0.01 0.01 0.05 0.00 0.06 0.06 0.15
1.8: 0.31 0.01 0.02 0.05 0.01 0.07 0.08 0.22
2.0: 0.32 0.03 0.02 0.04 0.01 0.05 0.11 0.22
2.2: 0.30 0.03 0.01 0.03 0.03 0.03 0.12 0.18
2.4: 0.32 0.03 0.01 0.01 0.05 0.02 0.14 0.18
2.6: 0.37 0.02 0.01 0.01 0.07 0.01 0.18 0.19
2.8: 0.30 0.02 0.01 0.01 0.07 0.01 0.14 0.16
3.0: 0.31 0.02 0.01 0.01 0.07 0.01 0.16 0.15
3.2: 0.31 0.02 0.01 0.01 0.07 0.00 0.15 0.16
3.4: 0.25 0.02 0.01 0.00 0.05 0.00 0.11 0.14
3.6: 0.20 0.01 0.01 0.00 0.03 0.00 0.10 0.10
3.8: 0.19 0.01 0.01 0.00 0.02 0.00 0.10 0.09
4.0: 0.29 0.01 0.01 0.00 0.02 0.00 0.15 0.14
4.2: 0.38 0.00 0.01 0.00 0.02 0.01 0.21 0.17
4.4: 0.46 0.01 0.01 0.00 0.02 0.01 0.23 0.23
4.6: 0.50 0.00 0.02 0.00 0.02 0.01 0.27 0.23
4.8: 0.52 0.00 0.02 0.00 0.02 0.01 0.26 0.26
5.0: 0.50 0.01 0.02 0.00 0.02 0.01 0.25 0.25
5.2: 0.53 0.01 0.02 0.00 0.02 0.01 0.27 0.25
5.4: 0.58 0.01 0.02 0.01 0.02 0.01 0.28 0.30
5.6: 0.56 0.00 0.02 0.00 0.02 0.01 0.28 0.28
5.8: 0.51 0.00 0.02 0.00 0.02 0.01 0.25 0.26
6.0: 0.57 0.00 0.02 0.00 0.02 0.01 0.29 0.28

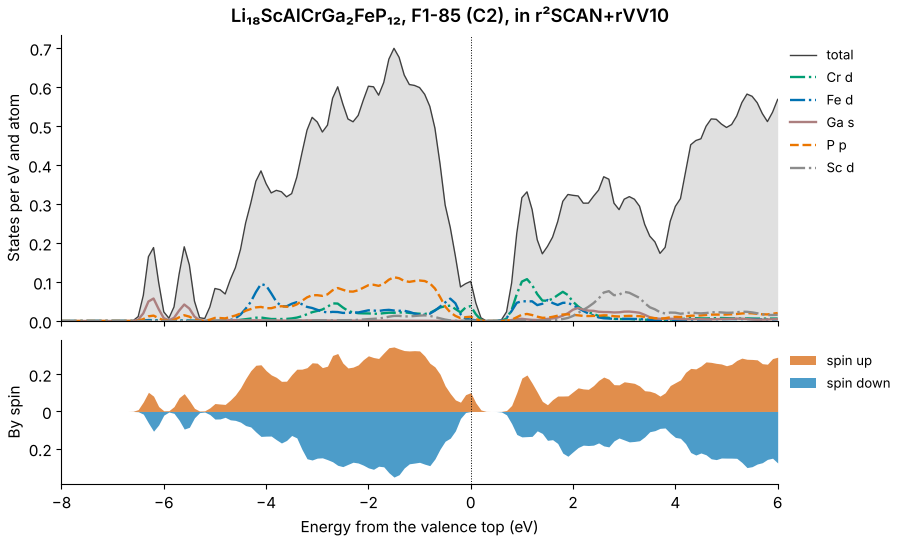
Density of states of F1-85, smeared by 0.1 eV. The gap on the k-mesh is 0.81 eV. The valence top has most weight on Cr d, and the conduction bottom on Fe d. No bands along a path were calculated for this cell of 36 atoms.

F1-SQS, a special quasirandom structure of polymorph F1, has 36 atoms in the cell that was calculated.
Its relaxation, from the learned potential's structure, with the volume in Å³/atom, the pressure in GPa, the largest force in eV/Å and the energy in meV/atom above the last step's:
16.442 +0.04 0.251 +0.65
16.773 -0.87 0.263 +1.36
16.483 -0.03 0.040 0.00
Relaxed:
P1; a 5.847, b 10.847, c 10.863, α 64.7, β 75.3, γ 74.8
Li 0.608 0.894 0.878
Li 0.452 0.557 0.548
Li 0.613 0.385 0.396
Li 0.443 0.300 0.811
Li 0.284 0.466 0.975
Li 0.785 0.469 0.955
Li 0.274 0.214 0.214
Li 0.108 0.876 0.896
Li 0.793 0.723 0.733
Li 0.294 0.723 0.718
Li 0.102 0.638 0.129
Li 0.291 0.964 0.462
Li 0.938 0.798 0.297
Li 0.432 0.805 0.308
Li 0.431 0.049 0.055
Li 0.933 0.047 0.045
Li 0.958 0.301 0.818
Li 0.621 0.140 0.642
Sc 0.135 0.136 0.634
Al 0.769 0.218 0.214
Cr 0.601 0.632 0.137
Ga 0.120 0.391 0.370
Ga 0.935 0.564 0.575
Fe 0.803 0.958 0.475
P 0.285 0.587 0.333
P 0.917 0.428 0.181
P 0.129 0.517 0.754
P 0.459 0.671 0.948
P 0.952 0.937 0.666
P 0.637 0.763 0.513
P 0.745 0.820 0.103
P 0.072 0.016 0.267
P 0.613 0.256 0.022
P 0.280 0.093 0.842
P 0.461 0.181 0.419
P 0.822 0.361 0.579
Li has 4 P at 2.44–2.87 Å; Sc has 4 P at 2.44–2.58 Å; Al has 4 P at 2.32–2.50 Å; Cr has 4 P at 2.24–2.44 Å; Ga has 3 or 4 P at 2.29–2.56 Å; Fe has 4 P at 2.34–2.65 Å.
By those neighbours, the Li polyhedra share corners and edges with one another and form a three-dimensional network; no two Sc share an anion; no two Al share an anion; no two Cr share an anion; the Ga polyhedra share corners with one another and form isolated groups; no two Fe share an anion. All the bonds between cations and anions together form a three-dimensional network.

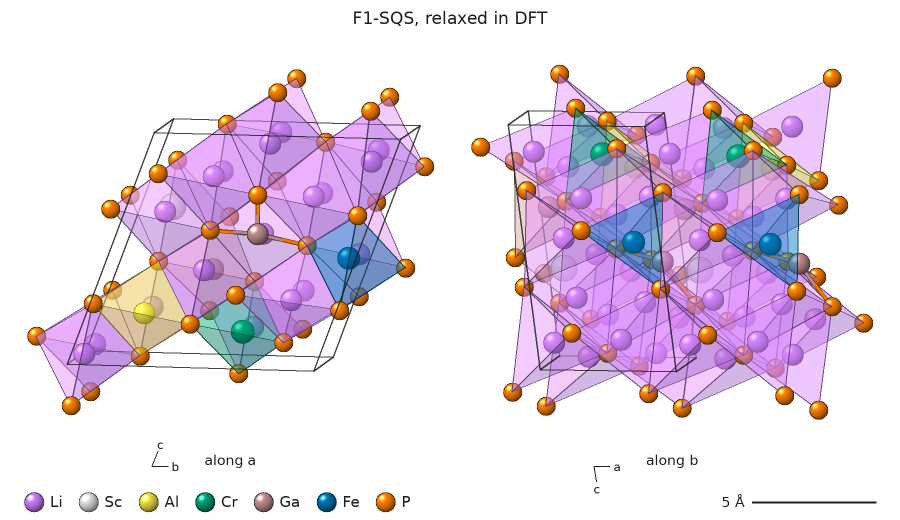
F1-SQS, relaxed in DFT, seen along a (left) and along b (right), with its conventional cell outlined. Polyhedra are drawn round Li, Sc, Al, Cr, Ga and Fe where four to nine neighbours enclose it.

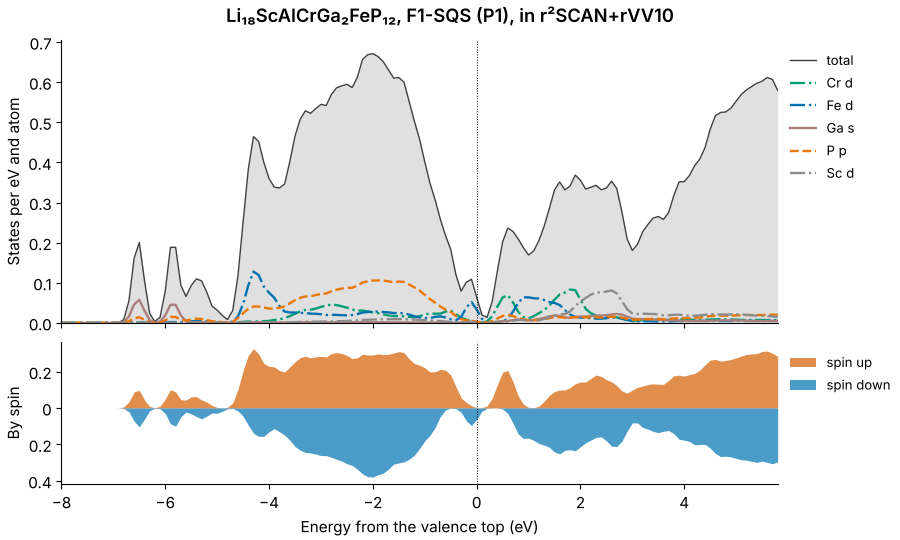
Density of states of F1-SQS, smeared by 0.1 eV. The gap on the k-mesh is 0.34 eV. The valence top has most weight on Fe d, and the conduction bottom on Cr d. No bands along a path were calculated for this cell of 36 atoms.
